# The statistical mechanics of ThMn3Re2

ThMn3Re2 is treated as an alloy, with no charges. This works out the orderings within each of its polymorphs, which polymorph is lowest at each temperature, and whether it would split into other compounds. These energies come from the open learned potential PET-OMat (pet-omat-s v1.0.0), an open potential that learned PBE, not from DFT, and are for static structures at zero pressure. Heights are in meV per atom above the lowest state that the search found. A structure is given by its space group, its conventional cell in Å and degrees, and one atom of each site, with its Wyckoff position and fractional coordinates. Wave vectors and meshes refer to the primitive cell that was calculated, which isn't always the one printed. An atom's neighbours are those within 1.2 times the distance of its nearest, with each distance scaled by the two atoms' covalent radii, and any within the sum of those radii.

## Exchanges

The energy in eV to exchange two atoms and relax, from the cheapest to the dearest exchange tried:
In S2, in a cell of 36 atoms: Mn with Re, 0.08 to 1.54; Mn with Th, 1.27 to 5.00; Re with Th, 0.93 to 3.61.
In S12, in a cell of 36 atoms: Mn with Re, 0.09 to 1.12; Mn with Th, 0.98 to 4.48; Re with Th, 1.15 to 3.74.
In S14, in a cell of 36 atoms: Mn with Re, 0.43 to 1.40; Mn with Th, 1.11 to 4.93; Re with Th, 1.18 to 4.62.

## Framework F1

Framework F1 was taken from state S2. In its cell of 36 atoms, Mn and Re share sites, which gives 86493225 arrangements. With the shared sites taken as alike it has space group C2/m, and 4 symmetry operations map the cell on itself. 728 distinct ones were relaxed. A lattice cluster expansion proposed most of them, by importance sampling, but every energy is the potential's own.

At 300 K, kT = 0.02585 eV. For F1, the 10 largest terms g exp(−ΔE/kT), with ΔE in eV for the cell of 36 atoms above its lowest ordering, and g the number of arrangements that an ordering stands for:
2 × exp(−0.0087/0.02585) = 1.428
1 × exp(−0.0000/0.02585) = 1
2 × exp(−0.0377/0.02585) = 0.4654
1 × exp(−0.0399/0.02585) = 0.2135
2 × exp(−0.0636/0.02585) = 0.171
2 × exp(−0.0744/0.02585) = 0.1125
2 × exp(−0.0886/0.02585) = 0.06506
1 × exp(−0.0778/0.02585) = 0.0494
2 × exp(−0.1241/0.02585) = 0.01646
4.313 × exp(−0.2350/0.02585) = 0.0004862
The other 718 orderings add 0.001014.
Z = 3.523, so F = −kT ln Z = -0.0326 eV for the cell, or -0.90 meV/atom. The mean ΔE is 0.0198 eV, so S = ln Z + ⟨ΔE⟩/kT = 1.259 + 0.766 = 2.026 k for the cell, against ln 86493225 = 18.275 k for a random arrangement.

At 900 K, kT = 0.07756 eV. For F1, the 10 largest terms g exp(−ΔE/kT), with ΔE in eV for the cell of 36 atoms above its lowest ordering, and g the number of arrangements that an ordering stands for:
2 × exp(−0.0087/0.07756) = 1.787
2 × exp(−0.0377/0.07756) = 1.23
1 × exp(−0.0000/0.07756) = 1
2 × exp(−0.0636/0.07756) = 0.8811
2 × exp(−0.0744/0.07756) = 0.7662
2 × exp(−0.0886/0.07756) = 0.6384
1 × exp(−0.0399/0.07756) = 0.5976
2 × exp(−0.1241/0.07756) = 0.4038
1 × exp(−0.0778/0.07756) = 0.3669
4.313 × exp(−0.2350/0.07756) = 0.2083
The other 718 orderings add 2.084.
Z = 9.964, so F = −kT ln Z = -0.1783 eV for the cell, or -4.95 meV/atom. The mean ΔE is 0.1087 eV, so S = ln Z + ⟨ΔE⟩/kT = 2.299 + 1.402 = 3.701 k for the cell, against ln 86493225 = 18.275 k for a random arrangement.

For F1 against temperature: the mean energy and the free energy of the arrangements (meV/atom above the lowest state, without vibrations), their entropy and heat capacity (k per atom), the lowest ordering's share, and the Warren–Cowley parameters of nearest shared sites (Mn-Re), which are negative where unlike neighbours are commoner than by chance. Where the atoms' sizes differ much, that shell can miss the longer bonds, and since the parameters are normalised by the overall composition they can then pass their usual bounds. An ordering's symmetry copies count as arrangements here. A random arrangement's entropy is 0.508 k per atom.
100 K: E +0.3, F 0.0, S 0.030, C 0.017, lowest 57%, α 0.31
200 K: E +0.5, F -0.3, S 0.045, C 0.027, lowest 38%, α 0.29
300 K: E +0.7, F -0.7, S 0.056, C 0.026, lowest 28%, α 0.28
450 K: E +1.1, F -1.5, S 0.067, C 0.029, lowest 21%, α 0.27
600 K: E +1.5, F -2.4, S 0.077, C 0.045, lowest 16%, α 0.27; 1.2% rests on samples worth 2 independent ones
750 K: E +2.3, F -3.5, S 0.089, C 0.065, lowest 13%, α 0.27; 3.0% rests on samples worth 4 independent ones
900 K: E +3.2, F -4.8, S 0.103, C 0.081, lowest 10%, α 0.27; 5.9% rests on samples worth 7 independent ones
1050 K: E +4.3, F -6.2, S 0.116, C 0.095, lowest 7.9%, α 0.27; 10% rests on samples worth 11 independent ones
1200 K: E +5.7, F -7.8, S 0.130, C 0.109, lowest 6.3%, α 0.27; 15% rests on samples worth 19 independent ones
1500 K: E +8.8, F -11.5, S 0.157, C 0.137, lowest 3.9%, α 0.26; 27% rests on samples worth 39 independent ones
1800 K: E +12.8, F -15.9, S 0.185, C 0.173, lowest 2.4%, α 0.26; 41% rests on samples worth 60 independent ones

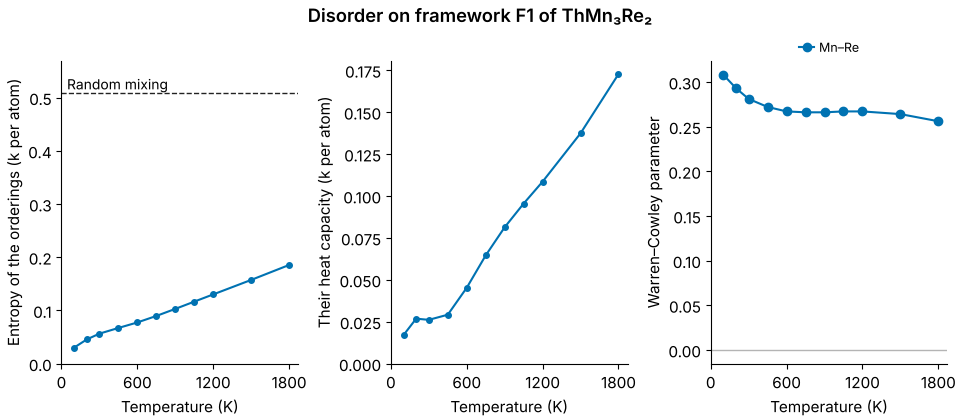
The orderings of framework F1 in equilibrium, without vibrations. Their entropy is 0.056 k per atom at 300 K and 0.103 at 900 K, against 0.508 for random mixing. A negative Warren–Cowley parameter means that unlike neighbours are commoner than by chance.

The lowest ordering of F1:
P1; a 4.647, b 8.128, c 15.774, α 104.0, β 98.5, γ 90.0
Th 0.936 0.138 0.872
Th 0.855 0.715 0.711
Th 0.448 0.784 0.897
Th 0.812 0.082 0.625
Th 0.368 0.362 0.736
Th 0.492 0.417 0.983
Mn 0.017 0.965 0.034
Mn 0.288 0.534 0.574
Mn 0.963 0.898 0.435
Mn 0.214 0.634 0.427
Mn 0.652 0.249 0.304
Mn 0.471 0.898 0.436
Mn 0.520 0.109 0.040
Mn 0.844 0.106 0.178
Mn 0.587 0.361 0.174
Mn 0.334 0.106 0.178
Mn 0.459 0.393 0.430
Mn 0.717 0.138 0.434
Mn 0.152 0.750 0.304
Mn 0.970 0.393 0.430
Mn 0.784 0.389 0.568
Mn 0.339 0.600 0.173
Mn 0.091 0.865 0.181
Mn 0.833 0.601 0.173
Re 0.048 0.307 0.095
Re 0.137 0.402 0.274
Re 0.289 0.848 0.579
Re 0.373 0.982 0.748
Re 0.167 0.097 0.334
Re 0.756 0.676 0.511
Re 0.930 0.517 0.861
Re 0.549 0.822 0.098
Re 0.637 0.901 0.275
Re 0.014 0.651 0.029
Re 0.667 0.598 0.333
Re 0.257 0.192 0.513
Th has 13 or 15 neighbours at 2.85–3.89 Å (uncounted ones from 3.55); Mn has 10 or 12 neighbours at 2.26–3.26 Å; Re has 9 to 16 neighbours at 2.53–3.45 Å (uncounted ones from 3.21).
Volume 15.88 Å³/atom. Energy +0.2 meV/atom.

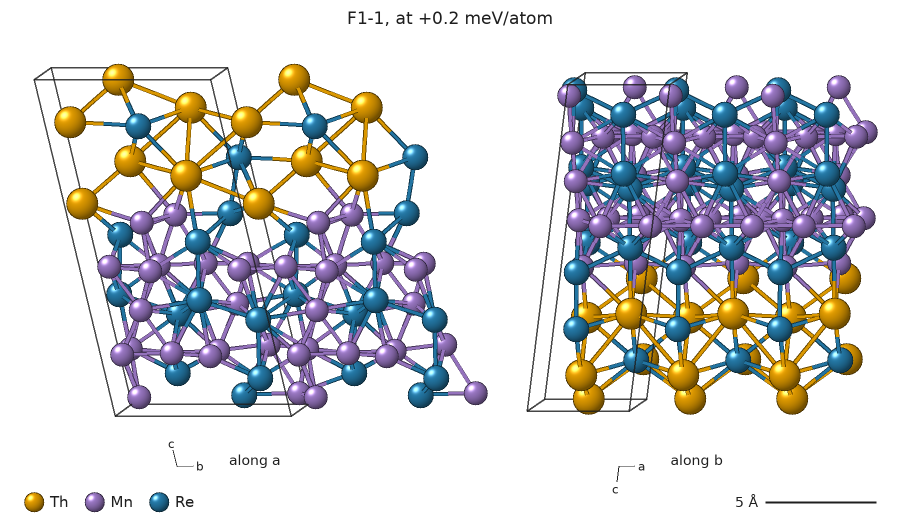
F1-1, at +0.2 meV/atom, seen along a (left) and along b (right), with its conventional cell outlined.

The special quasirandom structure of F1, relaxed:
P1; a 4.827, b 8.463, c 15.238, α 75.9, β 81.1, γ 90.0
Th 0.054 0.852 0.877
Th 0.146 0.290 0.710
Th 0.552 0.199 0.888
Th 0.178 0.929 0.632
Th 0.629 0.623 0.732
Th 0.509 0.569 0.973
Mn 0.716 0.472 0.583
Mn 0.953 0.703 0.091
Mn 0.869 0.615 0.272
Mn 0.033 0.099 0.445
Mn 0.340 0.767 0.299
Mn 0.482 0.884 0.030
Mn 0.158 0.891 0.170
Mn 0.415 0.659 0.167
Mn 0.668 0.889 0.171
Mn 0.250 0.333 0.514
Mn 0.064 0.477 0.863
Mn 0.264 0.865 0.440
Mn 0.857 0.246 0.307
Mn 0.036 0.621 0.432
Mn 0.196 0.615 0.580
Mn 0.993 0.346 0.008
Mn 0.341 0.411 0.332
Mn 0.744 0.811 0.520
Re 0.985 0.038 0.020
Re 0.812 0.369 0.433
Re 0.524 0.103 0.446
Re 0.707 0.170 0.600
Re 0.610 0.971 0.755
Re 0.832 0.906 0.335
Re 0.452 0.169 0.090
Re 0.359 0.093 0.278
Re 0.533 0.619 0.434
Re 0.667 0.411 0.166
Re 0.909 0.134 0.172
Re 0.169 0.410 0.166
Th has 14 or 15 neighbours at 2.85–4.07 Å (uncounted ones from 3.61); Mn has 8 to 16 neighbours at 2.19–3.45 Å (uncounted ones from 2.79); Re has 8 to 16 neighbours at 2.37–3.51 Å (uncounted ones from 2.92).
Volume 16.55 Å³/atom. Energy +162.0 meV/atom.

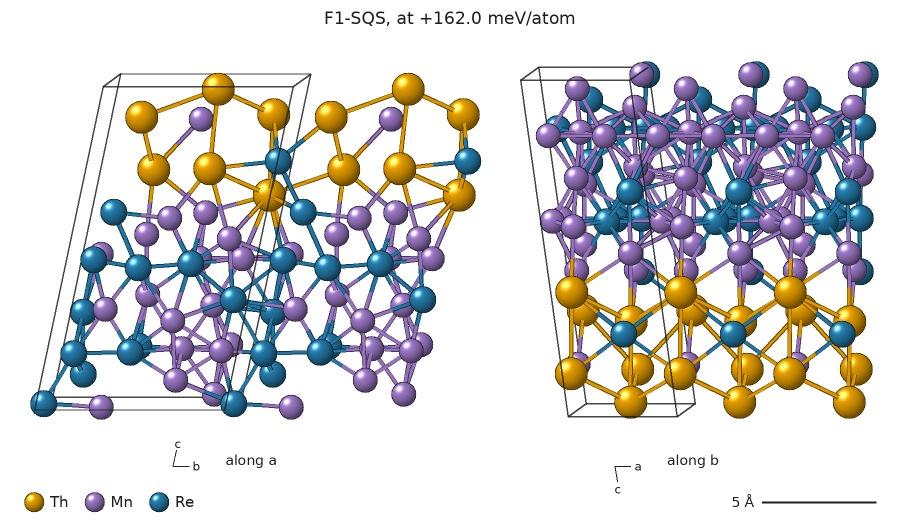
F1-SQS, at +162.0 meV/atom, seen along a (left) and along b (right), with its conventional cell outlined.

## Framework F2

Framework F2 was taken from state S12. In its cell of 36 atoms, Mn and Re share sites, which gives 86493225 arrangements. With the shared sites taken as alike it has space group C2/m, and 4 symmetry operations map the cell on itself. 329 distinct ones were relaxed. A lattice cluster expansion proposed most of them, by importance sampling, but every energy is the potential's own.

At 300 K, kT = 0.02585 eV. For F2, the 10 largest terms g exp(−ΔE/kT), with ΔE in eV for the cell of 36 atoms above its lowest ordering, and g the number of arrangements that an ordering stands for:
1 × exp(−0.0000/0.02585) = 1
2 × exp(−0.0715/0.02585) = 0.1261
2 × exp(−0.0807/0.02585) = 0.08813
2 × exp(−0.1064/0.02585) = 0.03265
2.119 × exp(−0.1253/0.02585) = 0.01663
2 × exp(−0.1486/0.02585) = 0.006376
2 × exp(−0.1503/0.02585) = 0.005963
2 × exp(−0.1770/0.02585) = 0.002128
2.348 × exp(−0.2096/0.02585) = 0.0007064
2 × exp(−0.2106/0.02585) = 0.0005788
The other 319 orderings add 0.0006048.
Z = 1.28, so F = −kT ln Z = -0.0064 eV for the cell, or -0.18 meV/atom. The mean ΔE is 0.0190 eV, so S = ln Z + ⟨ΔE⟩/kT = 0.247 + 0.735 = 0.982 k for the cell, against ln 86493225 = 18.275 k for a random arrangement.

At 900 K, kT = 0.07756 eV. For F2, the 10 largest terms g exp(−ΔE/kT), with ΔE in eV for the cell of 36 atoms above its lowest ordering, and g the number of arrangements that an ordering stands for:
1 × exp(−0.0000/0.07756) = 1
2 × exp(−0.0715/0.07756) = 0.7959
2 × exp(−0.0807/0.07756) = 0.7064
2 × exp(−0.1064/0.07756) = 0.5074
2.119 × exp(−0.1253/0.07756) = 0.4211
2 × exp(−0.1486/0.07756) = 0.2943
2 × exp(−0.1503/0.07756) = 0.2879
2 × exp(−0.1770/0.07756) = 0.2042
2.348 × exp(−0.2096/0.07756) = 0.1573
26.41 × exp(−0.3994/0.07756) = 0.1532
The other 319 orderings add 1.134.
Z = 5.661, so F = −kT ln Z = -0.1345 eV for the cell, or -3.73 meV/atom. The mean ΔE is 0.1453 eV, so S = ln Z + ⟨ΔE⟩/kT = 1.734 + 1.873 = 3.607 k for the cell, against ln 86493225 = 18.275 k for a random arrangement.

For F2 against temperature: the mean energy and the free energy of the arrangements (meV/atom above the lowest state, without vibrations), their entropy and heat capacity (k per atom), the lowest ordering's share, and the Warren–Cowley parameters of nearest shared sites (Mn-Re), which are negative where unlike neighbours are commoner than by chance. Where the atoms' sizes differ much, that shell can miss the longer bonds, and since the parameters are normalised by the overall composition they can then pass their usual bounds. An ordering's symmetry copies count as arrangements here. A random arrangement's entropy is 0.508 k per atom.
100 K: E +13.5, F +13.5, S 0.000, C 0.001, lowest 100%, α 0.18
200 K: E +13.6, F +13.5, S 0.008, C 0.031, lowest 95%, α 0.19
300 K: E +14.0, F +13.3, S 0.027, C 0.059, lowest 78%, α 0.20; 1.4% rests on samples worth 1 independent ones
450 K: E +14.8, F +12.8, S 0.053, C 0.064, lowest 52%, α 0.23; 5.3% rests on samples worth 2 independent ones
600 K: E +15.6, F +12.0, S 0.071, C 0.064, lowest 35%, α 0.24; 10% rests on samples worth 2 independent ones
750 K: E +16.5, F +10.9, S 0.086, C 0.071, lowest 24%, α 0.25; 15% rests on samples worth 4 independent ones
900 K: E +17.5, F +9.7, S 0.100, C 0.084, lowest 18%, α 0.26; 21% rests on samples worth 6 independent ones
1050 K: E +18.7, F +8.4, S 0.115, C 0.104, lowest 13%, α 0.26; 28% rests on samples worth 9 independent ones
1200 K: E +20.2, F +6.8, S 0.130, C 0.134, lowest 10%, α 0.26; 35% rests on samples worth 12 independent ones
1500 K: E +24.7, F +2.9, S 0.168, C 0.207, lowest 5.3%, α 0.26; 50% rests on samples worth 22 independent ones
1800 K: E +30.6, F -2.0, S 0.210, C 0.247, lowest 2.8%, α 0.24; 66% rests on samples worth 35 independent ones

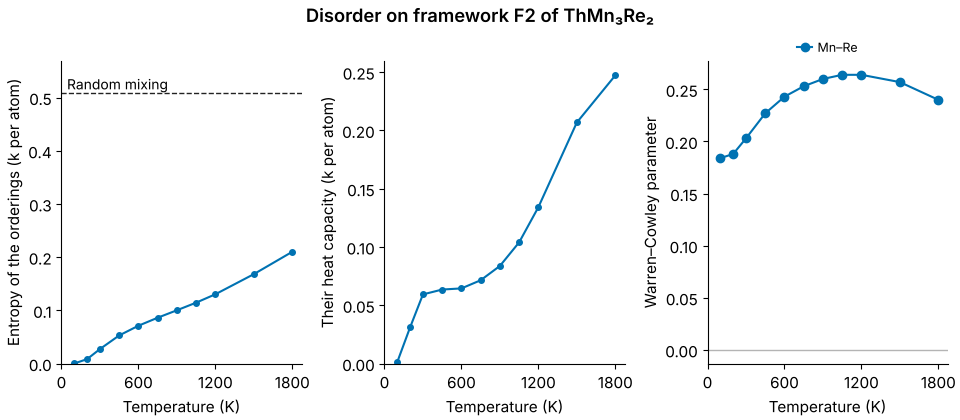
The orderings of framework F2 in equilibrium, without vibrations. Their entropy is 0.027 k per atom at 300 K and 0.100 at 900 K, against 0.508 for random mixing. A negative Warren–Cowley parameter means that unlike neighbours are commoner than by chance.

The lowest ordering of F2:
Cm; a 29.549, b 4.687, c 8.229, α 90.0, β 98.8, γ 90.0
Th 2a 0.457 0.000 0.318
Th 2a 0.041 0.000 0.345
Th 2a 0.459 0.500 0.655
Th 2a 0.075 0.000 0.982
Th 2a 0.044 0.500 0.682
Th 2a 0.425 0.500 0.018
Mn 2a 0.386 0.000 0.492
Mn 2a 0.115 0.500 0.508
Mn 4b 0.181 0.243 0.124
Mn 2a 0.188 0.500 0.389
Mn 2a 0.249 0.500 0.238
Mn 4b 0.314 0.758 0.370
Mn 2a 0.319 0.500 0.114
Mn 2a 0.025 0.500 0.113
Mn 2a 0.476 0.000 0.887
Mn 4b 0.186 0.742 0.630
Mn 2a 0.182 0.000 0.887
Mn 2a 0.252 0.000 0.761
Mn 4b 0.319 0.257 0.876
Mn 2a 0.312 0.000 0.612
Re 2a 0.357 0.000 0.146
Re 2a 0.265 0.000 0.092
Re 2a 0.109 0.500 0.201
Re 2a 0.387 0.500 0.341
Re 2a 0.234 0.000 0.407
Re 2a 0.143 0.000 0.359
Re 2a 0.357 0.500 0.641
Re 2a 0.266 0.500 0.593
Re 2a 0.114 0.000 0.659
Re 2a 0.392 0.000 0.799
Re 2a 0.235 0.500 0.908
Re 2a 0.144 0.500 0.853
Th has 12 or 15 neighbours at 2.71–4.02 Å (uncounted ones from 3.67); Mn has 7 or 12 neighbours at 2.17–3.37 Å; Re has 11 to 16 neighbours at 2.47–3.43 Å (uncounted ones from 3.19).
Volume 15.64 Å³/atom. Energy +13.5 meV/atom.

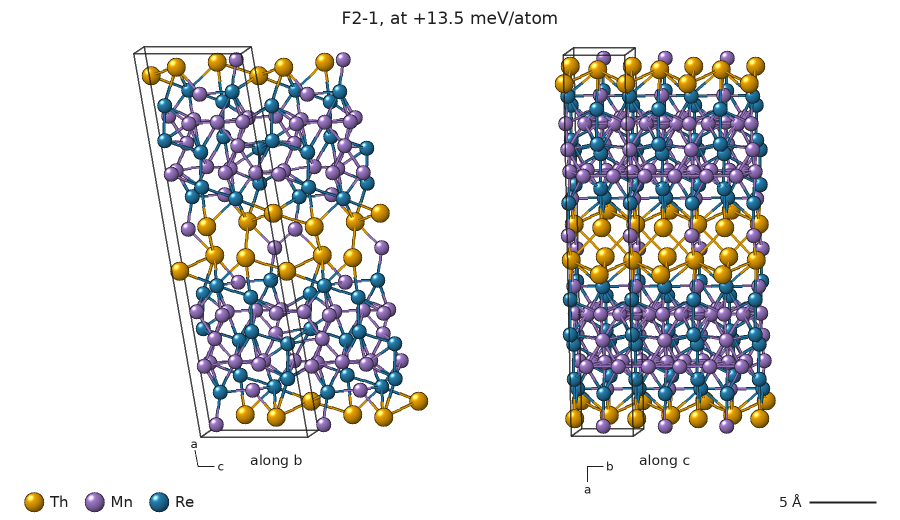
F2-1, at +13.5 meV/atom, seen along b (left) and along c (right), with its conventional cell outlined.

The special quasirandom structure of F2, relaxed:
P1; a 4.806, b 8.571, c 14.892, α 80.4, β 80.9, γ 89.7
Th 0.543 0.687 0.912
Th 0.958 0.648 0.086
Th 0.038 0.359 0.921
Th 0.926 0.016 0.155
Th 0.454 0.326 0.092
Th 0.070 0.984 0.857
Mn 0.401 0.513 0.221
Mn 0.643 0.831 0.710
Mn 0.737 0.903 0.525
Mn 0.319 0.617 0.372
Mn 0.238 0.751 0.493
Mn 0.069 0.879 0.356
Mn 0.387 0.787 0.218
Mn 0.110 0.658 0.774
Mn 0.928 0.623 0.622
Mn 0.441 0.623 0.621
Mn 0.764 0.590 0.469
Mn 0.517 0.127 0.962
Mn 0.234 0.406 0.530
Mn 0.830 0.118 0.354
Mn 0.572 0.377 0.363
Mn 0.881 0.339 0.223
Mn 0.682 0.393 0.626
Mn 0.367 0.158 0.283
Re 0.610 0.514 0.773
Re 0.574 0.879 0.357
Re 0.178 0.865 0.637
Re 0.474 0.881 0.055
Re 0.861 0.643 0.287
Re 0.141 0.373 0.712
Re 0.085 0.374 0.364
Re 0.736 0.235 0.500
Re 0.598 0.214 0.802
Re 0.419 0.121 0.653
Re 0.920 0.122 0.652
Re 0.264 0.084 0.468
Th has 12 or 15 neighbours at 2.68–4.13 Å (uncounted ones from 3.62); Mn has 7 to 16 neighbours at 2.28–3.62 Å (uncounted ones from 2.80); Re has 7 to 16 neighbours at 2.32–3.64 Å (uncounted ones from 2.90).
Volume 16.58 Å³/atom. Energy +165.0 meV/atom.

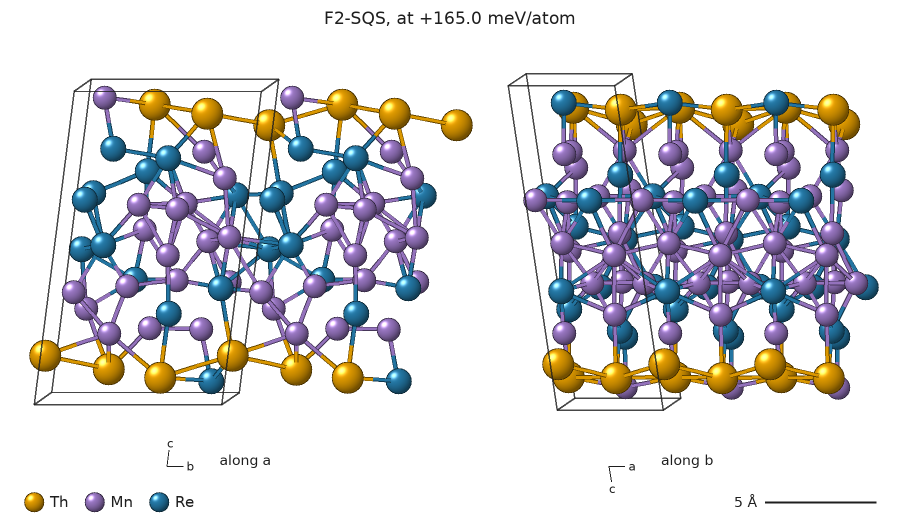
F2-SQS, at +165.0 meV/atom, seen along a (left) and along b (right), with its conventional cell outlined.

## Framework F3

Framework F3 was taken from state S14. In its cell of 36 atoms, Mn and Re share sites, which gives 86493225 arrangements. With the shared sites taken as alike it has space group Cm, and 2 symmetry operations map the cell on itself. 352 distinct ones were relaxed. A lattice cluster expansion proposed most of them, by importance sampling, but every energy is the potential's own. In 2 the atoms left the framework as they relaxed.

At 300 K, kT = 0.02585 eV. For F3, the 10 largest terms g exp(−ΔE/kT), with ΔE in eV for the cell of 36 atoms above its lowest ordering, and g the number of arrangements that an ordering stands for:
1 × exp(−0.0000/0.02585) = 1
1 × exp(−0.0718/0.02585) = 0.06224
1 × exp(−0.0902/0.02585) = 0.03055
1 × exp(−0.0949/0.02585) = 0.02542
1 × exp(−0.1405/0.02585) = 0.004367
1 × exp(−0.2239/0.02585) = 0.0001731
1 × exp(−0.2255/0.02585) = 0.000163
1 × exp(−0.2303/0.02585) = 0.0001353
1 × exp(−0.2386/0.02585) = 9.821e-05
1 × exp(−0.2421/0.02585) = 8.58e-05
The other 342 orderings add 0.0003014.
Z = 1.124, so F = −kT ln Z = -0.0030 eV for the cell, or -0.08 meV/atom. The mean ΔE is 0.0093 eV, so S = ln Z + ⟨ΔE⟩/kT = 0.116 + 0.361 = 0.477 k for the cell, against ln 86493225 = 18.275 k for a random arrangement.

At 900 K, kT = 0.07756 eV. For F3, the 10 largest terms g exp(−ΔE/kT), with ΔE in eV for the cell of 36 atoms above its lowest ordering, and g the number of arrangements that an ordering stands for:
1 × exp(−0.0000/0.07756) = 1
1 × exp(−0.0718/0.07756) = 0.3963
1 × exp(−0.0902/0.07756) = 0.3126
1 × exp(−0.0949/0.07756) = 0.294
1 × exp(−0.1405/0.07756) = 0.1635
2.941 × exp(−0.2856/0.07756) = 0.074
1 × exp(−0.2239/0.07756) = 0.05573
10.75 × exp(−0.4083/0.07756) = 0.05557
1 × exp(−0.2255/0.07756) = 0.05463
1 × exp(−0.2303/0.07756) = 0.05134
The other 342 orderings add 0.6419.
Z = 3.1, so F = −kT ln Z = -0.0877 eV for the cell, or -2.44 meV/atom. The mean ΔE is 0.1323 eV, so S = ln Z + ⟨ΔE⟩/kT = 1.131 + 1.706 = 2.837 k for the cell, against ln 86493225 = 18.275 k for a random arrangement.

For F3 against temperature: the mean energy and the free energy of the arrangements (meV/atom above the lowest state, without vibrations), their entropy and heat capacity (k per atom), the lowest ordering's share, and the Warren–Cowley parameters of nearest shared sites (Mn-Re), which are negative where unlike neighbours are commoner than by chance. Where the atoms' sizes differ much, that shell can miss the longer bonds, and since the parameters are normalised by the overall composition they can then pass their usual bounds. An ordering's symmetry copies count as arrangements here. A random arrangement's entropy is 0.508 k per atom.
100 K: E +7.7, F +7.7, S 0.000, C 0.001, lowest 100%, α 0.43
200 K: E +7.7, F +7.6, S 0.004, C 0.015, lowest 98%, α 0.43
300 K: E +7.9, F +7.6, S 0.013, C 0.031, lowest 89%, α 0.43
450 K: E +8.4, F +7.3, S 0.029, C 0.047, lowest 72%, α 0.43
600 K: E +9.2, F +6.8, S 0.045, C 0.067, lowest 56%, α 0.43; 2.0% rests on samples worth 6 independent ones
750 K: E +10.1, F +6.1, S 0.062, C 0.085, lowest 43%, α 0.43; 5.9% rests on samples worth 8 independent ones
900 K: E +11.3, F +5.2, S 0.079, C 0.099, lowest 32%, α 0.43; 12% rests on samples worth 10 independent ones
1050 K: E +12.7, F +4.1, S 0.095, C 0.110, lowest 24%, α 0.43; 19% rests on samples worth 12 independent ones
1200 K: E +14.2, F +2.8, S 0.110, C 0.120, lowest 18%, α 0.43; 27% rests on samples worth 16 independent ones
1500 K: E +17.5, F -0.5, S 0.139, C 0.137, lowest 10%, α 0.42; 43% rests on samples worth 24 independent ones
1800 K: E +21.2, F -4.4, S 0.165, C 0.150, lowest 6.1%, α 0.42; 57% rests on samples worth 33 independent ones

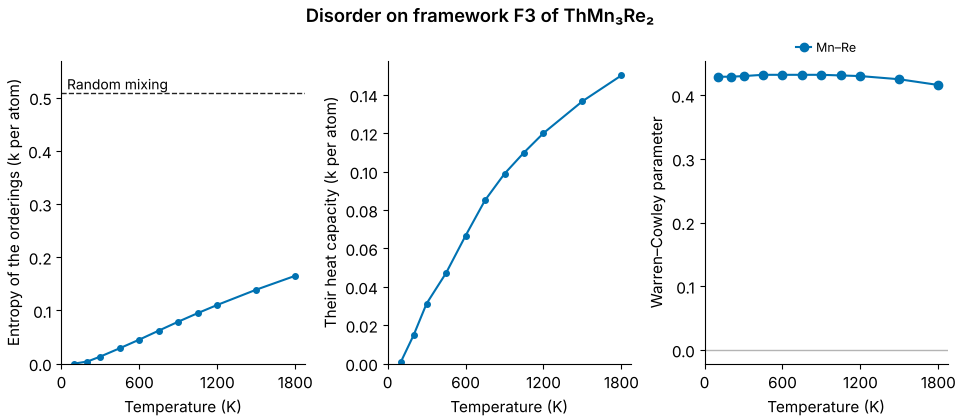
The orderings of framework F3 in equilibrium, without vibrations. Their entropy is 0.013 k per atom at 300 K and 0.079 at 900 K, against 0.508 for random mixing. A negative Warren–Cowley parameter means that unlike neighbours are commoner than by chance.

The lowest ordering of F3:
P1; a 4.632, b 8.130, c 15.783, α 102.7, β 98.4, γ 90.0
Th 0.356 0.357 0.696
Th 0.754 0.414 0.497
Th 0.860 0.761 0.706
Th 0.799 0.070 0.587
Th 0.254 0.739 0.495
Th 0.218 0.100 0.423
Mn 0.334 0.987 0.663
Mn 0.856 0.424 0.216
Mn 0.119 0.170 0.223
Mn 0.054 0.280 0.091
Mn 0.374 0.424 0.216
Mn 0.685 0.567 0.355
Mn 0.242 0.143 0.964
Mn 0.991 0.401 0.964
Mn 0.738 0.143 0.964
Mn 0.955 0.866 0.892
Mn 0.363 0.931 0.224
Mn 0.614 0.666 0.213
Mn 0.556 0.794 0.096
Mn 0.874 0.930 0.224
Mn 0.427 0.686 0.836
Mn 0.746 0.650 0.964
Mn 0.491 0.902 0.964
Mn 0.234 0.650 0.964
Re 0.657 0.213 0.299
Re 0.453 0.366 0.887
Re 0.538 0.439 0.060
Re 0.919 0.165 0.819
Re 0.417 0.998 0.816
Re 0.569 0.132 0.122
Re 0.186 0.415 0.357
Re 0.039 0.939 0.061
Re 0.689 0.875 0.364
Re 0.920 0.510 0.822
Re 0.068 0.632 0.120
Re 0.155 0.704 0.296
Th has 11 to 15 neighbours at 2.74–4.00 Å (uncounted ones from 3.57); Mn has 7 to 12 neighbours at 2.23–3.31 Å (uncounted ones from 2.78); Re has 10 to 16 neighbours at 2.37–3.59 Å (uncounted ones from 2.91).
Volume 15.93 Å³/atom. Energy +7.7 meV/atom.

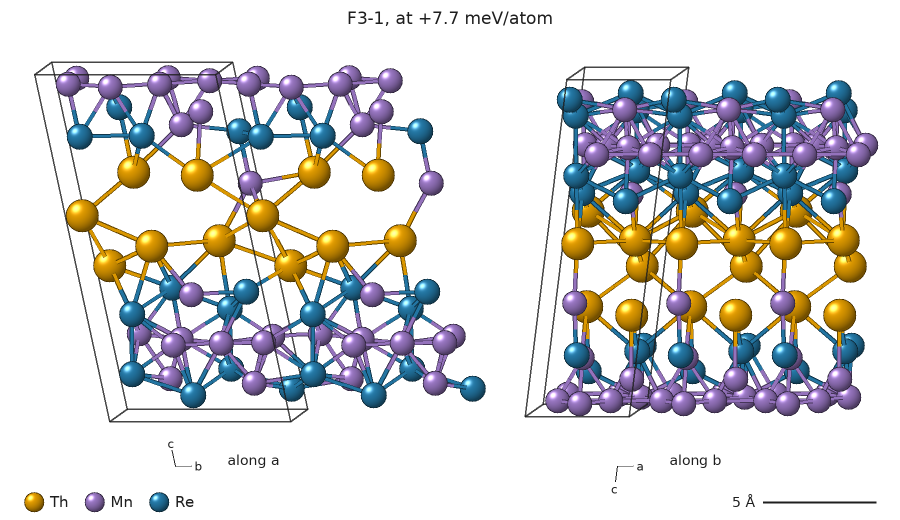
F3-1, at +7.7 meV/atom, seen along a (left) and along b (right), with its conventional cell outlined.

The special quasirandom structure of F3, relaxed:
P1; a 4.790, b 8.392, c 15.072, α 81.8, β 81.0, γ 89.5
Th 0.651 0.643 0.686
Th 0.242 0.664 0.498
Th 0.164 0.330 0.661
Th 0.171 0.954 0.641
Th 0.745 0.318 0.495
Th 0.770 0.939 0.433
Mn 0.655 0.121 0.670
Mn 0.462 0.543 0.064
Mn 0.133 0.580 0.220
Mn 0.861 0.827 0.230
Mn 0.930 0.703 0.098
Mn 0.622 0.578 0.220
Mn 0.076 0.766 0.820
Mn 0.761 0.824 0.963
Mn 0.004 0.573 0.966
Mn 0.433 0.854 0.124
Mn 0.809 0.613 0.358
Mn 0.065 0.084 0.864
Mn 0.617 0.070 0.240
Mn 0.385 0.342 0.222
Mn 0.536 0.063 0.948
Mn 0.091 0.481 0.812
Mn 0.930 0.367 0.124
Mn 0.836 0.321 0.298
Re 0.335 0.797 0.303
Re 0.556 0.598 0.882
Re 0.305 0.460 0.367
Re 0.602 0.933 0.804
Re 0.263 0.824 0.963
Re 0.959 0.037 0.064
Re 0.452 0.186 0.099
Re 0.101 0.075 0.238
Re 0.303 0.153 0.380
Re 0.597 0.283 0.800
Re 0.265 0.320 0.954
Re 0.776 0.321 0.954
Th has 11 to 13 neighbours at 2.74–3.94 Å (uncounted ones from 3.53); Mn has 7 to 16 neighbours at 2.27–3.64 Å (uncounted ones from 2.78); Re has 8 to 16 neighbours at 2.31–3.44 Å (uncounted ones from 2.91).
Volume 16.45 Å³/atom. Energy +174.2 meV/atom.

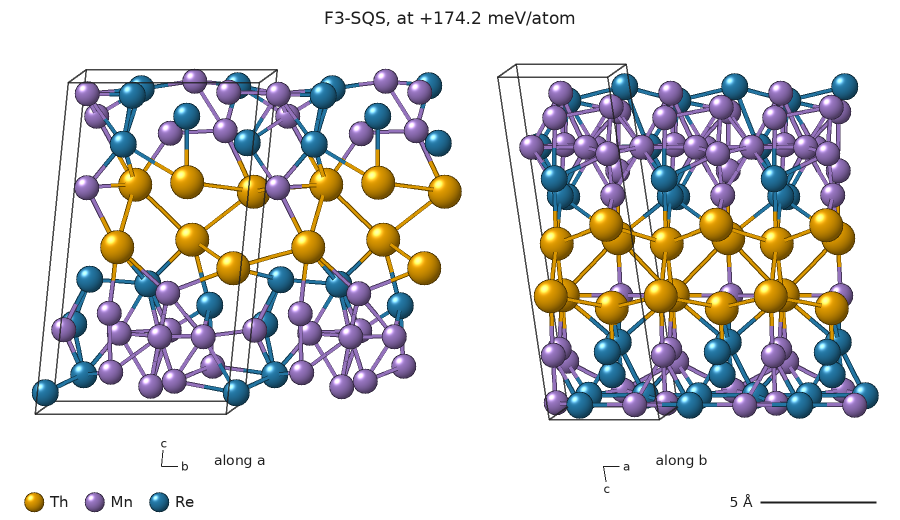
F3-SQS, at +174.2 meV/atom, seen along a (left) and along b (right), with its conventional cell outlined.

## Competing phases

38 phases of these elements were relaxed in the same potential. They are known or predicted structures, some with an element swapped. The lowest mixture of them with the composition ThMn3Re2, by shares of the atoms, with formation energies in eV per atom:
0.7500 of Mn2Re (P63/mmc), -0.1252
The mixture's formation energy is -0.1048 and that of the lowest state of ThMn3Re2 is -0.0233 eV per atom, so the crystal lies 81.5 meV/atom above the mixture at 0 K, without zero-point energy. A competing phase that the list lacks would raise that height.

Other phases, with the space group that each started in, its formation energy in eV per atom and its height in meV per atom above that mixture's plane:
Mn7Re6 (R-3m) -0.121, +3
Th (Fm-3m) 0.000, +7
Th2MnRe3 (R-3m) -0.061, +21
Mn24Re5 (I-43m) -0.069, +58
Mn2Re3 (P4132) -0.047, +75
Mn3Re4 (P6/mmm) -0.044, +78
Th7Mn3 (P63mc) 0.050, +94
Th3Mn (Cmcm) 0.062, +99
Re (P63/mmc) 0.000, +117
Re (R-3m) 0.009, +126
Mn (I-43m) 0.000, +129
Re (P63/mmc) 0.013, +130
Th2Mn17 (R-3m) 0.014, +130
ThMn12 (I4/mmm) 0.011, +130
Th (Im-3m) 0.161, +167
Th6Mn23 (Fm-3m) 0.066, +170
Mn (P4132) 0.044, +174
ThMn2 (Fd-3m) 0.087, +175
ThMn2 (P63/mmc) 0.093, +181
ThMn3 (R-3m) 0.084, +182
ThMn2 (P63/mmc) 0.098, +187
Th2Mn7 (R-3m) 0.087, +189
Th2Mn7 (P63/mmc) 0.087, +189
Re (Fm-3m) 0.075, +192
Mn (Fm-3m) 0.072, +201
ThMn5 (P6/mmm) 0.098, +207
ThMn (Fd-3m) 0.155, +223
MnRe (Cmmm) 0.106, +229
Th2Mn (Fd-3m) 0.200, +248

## The polymorphs against temperature

A polymorph is one ordered structure, or one framework with all its orderings, and states of nearly the same structure count as one. Its free energy is its static energy, with the free energy of its own orderings if it has any, plus harmonic vibrations, which for a framework are interpolated between those of up to three orderings. The symmetry copies of a framework's lowest ordering don't count as entropy in it. Polymorphs don't mix: at each temperature the crystal takes the one of lowest free energy. The harmonic estimate flatters floppy frameworks, above all when hot, and knows nothing of melting. Orderings are worked out for only a few frameworks at most, so any other polymorph has no entropy of mixing, and its free energy is an upper bound.

The polymorphs in order of free energy at 300 K, with the space group (at a tolerance of its own, so it can differ from the other tables') and the volume in Å³/atom of the lowest state, and the energy in meV per atom above the products: static, and then the free energy at 100, 300, 600 and 900 K:
F1, Cm, 15.88: +81.7; +78.9, +75.3, +67.5, +58.6 (orderings of one framework)
F3, P1, 15.93: +89.1; +88.0, +87.0, +83.9, +79.3 (orderings of one framework)
F2, C2/m, 15.64: +95.0; +92.6, +90.5, +85.1, +78.6 (orderings of one framework)
S18, Cm, 15.77: +97.1; +94.3, +91.9, +87.4, +82.8
S16, P1, 15.98: +96.7; +95.2, +94.0, +91.6, +89.2
S29, Cm, 15.86: +99.7; +96.9, +94.1, +89.2, +84.2
S31, Cm, 15.91: +100.4; +97.7, +95.1, +90.4, +85.6
S33, Cm, 16.03: +100.5; +98.5, +96.9, +93.8, +90.7
S39, P1, 16.04: +102.8; +100.9, +99.3, +96.2, +93.1 (vibrations borrowed from the most alike state)
S38, P1, 16.04: +102.5; +100.9, +99.7, +97.4, +95.0 (vibrations borrowed from the most alike state)
S49, Cm, 16.03: +105.8; +103.3, +101.0, +96.9, +92.7
S55, Pm, 15.96: +106.9; +104.1, +101.4, +96.5, +91.6

Would ThMn3Re2 split into other compounds? At each temperature in K, its lowest polymorph, that polymorph's free energy in meV per atom above the products', so that it splits where this is positive, and the reaction:

The products are the lowest mixture of the competing phases at each temperature, as ordered harmonic solids or ideal gases at 1 bar. There are no liquids, so a temperature at which a gas appears is rough. They form no solid solutions, which flatters a hot crystal. Nothing here says how fast it would split.

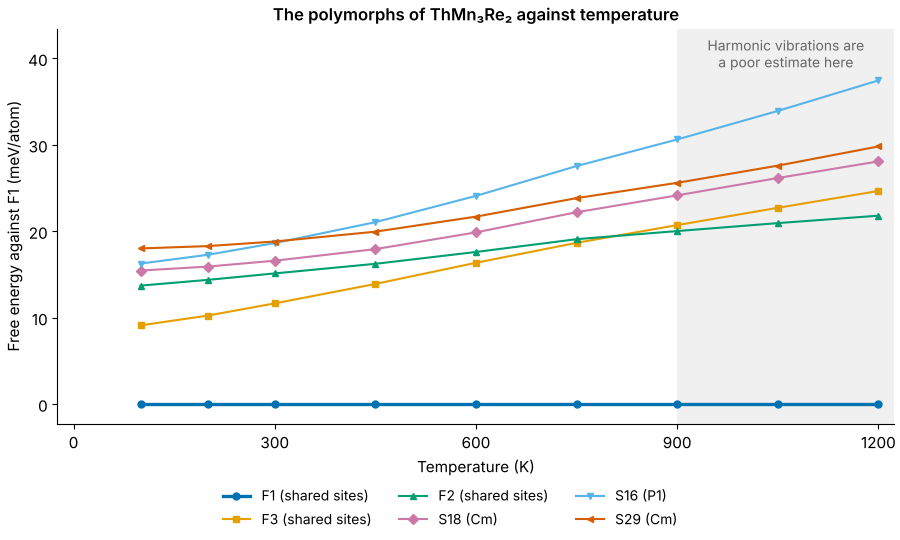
The free energies of the 6 polymorphs that come nearest to the lowest at some temperature up to 900 K, each with harmonic vibrations and any orderings of its own. The lowest is F1 from 100 to 900 K. The next is F3 at 300 K, 11.7 meV/atom higher, and F2 at 900 K, 20.0 meV/atom higher.

